# Raman spectrum: Na4SrTe2F2, polymorph F1

The nominal charges in Na4SrTe2F2 are Na +1, Sr +2, Te -2 and F -1.

The state of this polymorph that was run is F1-1.

## The Raman tensors

A vibration scatters light if it changes the polarisability. The modes are from r²SCAN+rVV10. Third-order perturbation theory in r²SCAN, in our DFT code, gives how a shift of each atom changes the cell's polarisability. It bounds its own error by the change between its k-meshes and by a sum rule.

It returned these slopes of the polarisability in Å², for a shift of each atom along each axis, and 0.55 Å² as the bound on any one's error. They were then made to sum to zero over the atoms, and averaged over the symmetry.

| Atom | Shift | xx | yy | zz | yz | xz | xy |
| --- | --- | --- | --- | --- | --- | --- | --- |
| F1 | x | 0.0000 | 0.0000 | 0.0000 | 0.0000 | 0.0000 | 0.5581 |
| F1 | y | 1.1085 | -1.4656 | -1.6126 | 0.0000 | 0.0000 | 0.0000 |
| F1 | z | 0.0000 | 0.0000 | 0.0000 | -0.1487 | 0.0000 | 0.0000 |
| F2 | x | 0.0000 | 0.0000 | 0.0000 | 0.0000 | 0.0000 | -0.5581 |
| F2 | y | -1.1085 | 1.4656 | 1.6126 | 0.0000 | 0.0000 | 0.0000 |
| F2 | z | 0.0000 | 0.0000 | 0.0000 | 0.1487 | 0.0000 | 0.0000 |
| F3 | x | 0.0000 | 0.0000 | 0.0000 | 0.0000 | 0.0000 | -0.0343 |
| F3 | y | -0.4115 | 1.3095 | 0.5528 | 0.0000 | 0.0000 | 0.0000 |
| F3 | z | 0.0000 | 0.0000 | 0.0000 | 0.2644 | 0.0000 | 0.0000 |
| F4 | x | 0.0000 | 0.0000 | 0.0000 | 0.0000 | 0.0000 | 0.0343 |
| F4 | y | 0.4115 | -1.3095 | -0.5528 | 0.0000 | 0.0000 | 0.0000 |
| F4 | z | 0.0000 | 0.0000 | 0.0000 | -0.2644 | 0.0000 | 0.0000 |
| Na1 | x | 0.0000 | 0.0000 | 0.0000 | 0.0000 | -0.0882 | -0.0267 |
| Na1 | y | -0.1568 | 2.3269 | 1.5560 | -0.0471 | 0.0000 | 0.0000 |
| Na1 | z | 0.0321 | -0.8569 | -0.0280 | -0.0899 | 0.0000 | 0.0000 |
| Na2 | x | 0.0000 | 0.0000 | 0.0000 | 0.0000 | -0.0882 | 0.0267 |
| Na2 | y | 0.1568 | -2.3269 | -1.5560 | -0.0471 | 0.0000 | 0.0000 |
| Na2 | z | 0.0321 | -0.8569 | -0.0280 | 0.0899 | 0.0000 | 0.0000 |
| Na3 | x | 0.0000 | 0.0000 | 0.0000 | 0.0000 | 0.0000 | -0.0022 |
| Na3 | y | 0.2783 | -2.3029 | -0.5122 | 0.0000 | 0.0000 | 0.0000 |
| Na3 | z | 0.0000 | 0.0000 | 0.0000 | -0.0551 | 0.0000 | 0.0000 |
| Na4 | x | 0.0000 | 0.0000 | 0.0000 | 0.0000 | 0.0000 | 0.0022 |
| Na4 | y | -0.2783 | 2.3029 | 0.5122 | 0.0000 | 0.0000 | 0.0000 |
| Na4 | z | 0.0000 | 0.0000 | 0.0000 | 0.0551 | 0.0000 | 0.0000 |
| Na5 | x | 0.0000 | 0.0000 | 0.0000 | 0.0000 | 0.0000 | 0.0000 |
| Na5 | y | 0.0000 | 0.0000 | 0.0000 | 0.0000 | 0.0000 | 0.0000 |
| Na5 | z | 0.0000 | 0.0000 | 0.0000 | 0.0000 | 0.0000 | 0.0000 |
| Na6 | x | 0.0000 | 0.0000 | 0.0000 | 0.0000 | 0.0000 | 0.0000 |
| Na6 | y | 0.0000 | 0.0000 | 0.0000 | 0.0000 | 0.0000 | 0.0000 |
| Na6 | z | 0.0000 | 0.0000 | 0.0000 | 0.0000 | 0.0000 | 0.0000 |
| Na7 | x | 0.0000 | 0.0000 | 0.0000 | 0.0000 | 0.0882 | -0.0267 |
| Na7 | y | -0.1568 | 2.3269 | 1.5560 | 0.0471 | 0.0000 | 0.0000 |
| Na7 | z | -0.0321 | 0.8569 | 0.0280 | -0.0899 | 0.0000 | 0.0000 |
| Na8 | x | 0.0000 | 0.0000 | 0.0000 | 0.0000 | 0.0882 | 0.0267 |
| Na8 | y | 0.1568 | -2.3269 | -1.5560 | 0.0471 | 0.0000 | 0.0000 |
| Na8 | z | -0.0321 | 0.8569 | 0.0280 | 0.0899 | 0.0000 | 0.0000 |
| Sr1 | x | 0.0000 | 0.0000 | 0.0000 | 0.0000 | 0.0000 | 2.0481 |
| Sr1 | y | 0.7442 | -1.8798 | -3.1851 | 0.0000 | 0.0000 | 0.0000 |
| Sr1 | z | 0.0000 | 0.0000 | 0.0000 | -2.5365 | 0.0000 | 0.0000 |
| Sr2 | x | 0.0000 | 0.0000 | 0.0000 | 0.0000 | 0.0000 | -2.0481 |
| Sr2 | y | -0.7442 | 1.8798 | 3.1851 | 0.0000 | 0.0000 | 0.0000 |
| Sr2 | z | 0.0000 | 0.0000 | 0.0000 | 2.5365 | 0.0000 | 0.0000 |
| Te1 | x | 0.0000 | 0.0000 | 0.0000 | 0.0000 | 0.0000 | 0.3861 |
| Te1 | y | -0.0634 | -1.2463 | 0.0936 | 0.0000 | 0.0000 | 0.0000 |
| Te1 | z | 0.0000 | 0.0000 | 0.0000 | -0.0251 | 0.0000 | 0.0000 |
| Te2 | x | 0.0000 | 0.0000 | 0.0000 | 0.0000 | 0.0000 | -0.3861 |
| Te2 | y | 0.0634 | 1.2463 | -0.0936 | 0.0000 | 0.0000 | 0.0000 |
| Te2 | z | 0.0000 | 0.0000 | 0.0000 | 0.0251 | 0.0000 | 0.0000 |
| Te3 | x | 0.0000 | 0.0000 | 0.0000 | 0.0000 | 0.0000 | -3.1241 |
| Te3 | y | -1.5732 | 2.2574 | 2.1257 | 0.0000 | 0.0000 | 0.0000 |
| Te3 | z | 0.0000 | 0.0000 | 0.0000 | 0.2256 | 0.0000 | 0.0000 |
| Te4 | x | 0.0000 | 0.0000 | 0.0000 | 0.0000 | 0.0000 | 3.1241 |
| Te4 | y | 1.5732 | -2.2574 | -2.1257 | 0.0000 | 0.0000 | 0.0000 |
| Te4 | z | 0.0000 | 0.0000 | 0.0000 | -0.2256 | 0.0000 | 0.0000 |

Summing over the atoms with a mode's eigenvector, over the roots of the masses, gives its Raman tensor, in Å²/√amu. A degenerate mode has one for each partner.

| cm⁻¹ | Symmetry | xx | yy | zz | yz | xz | xy |
| --- | --- | --- | --- | --- | --- | --- | --- |
| 50.7 | B3g | 0.000 | 0.000 | 0.000 | 0.193 | 0.000 | 0.000 |
| 56.7 | B1g | 0.000 | 0.000 | 0.000 | 0.000 | 0.000 | 0.332 |
| 69.5 | B1g | 0.000 | 0.000 | 0.000 | 0.000 | 0.000 | -0.215 |
| 74.5 | Ag | 0.026 | -0.196 | -0.280 | 0.000 | 0.000 | 0.000 |
| 82.4 | Ag | 0.027 | 0.310 | 0.069 | 0.000 | 0.000 | 0.000 |
| 82.9 | B3g | 0.000 | 0.000 | 0.000 | -0.149 | 0.000 | 0.000 |
| 88.4 | B1g | 0.000 | 0.000 | 0.000 | 0.000 | 0.000 | 0.312 |
| 96.8 | Ag | 0.247 | -0.261 | -0.457 | 0.000 | 0.000 | 0.000 |
| 111.8 | B3g | 0.000 | 0.000 | 0.000 | 0.165 | 0.000 | 0.000 |
| 124.5 | B3g | 0.000 | 0.000 | 0.000 | -0.165 | 0.000 | 0.000 |
| 131.7 | B3g | 0.000 | 0.000 | 0.000 | -0.190 | 0.000 | 0.000 |
| 133.3 | B1g | 0.000 | 0.000 | 0.000 | 0.000 | 0.000 | 0.153 |
| 136.3 | Ag | -0.062 | 0.542 | 0.181 | 0.000 | 0.000 | 0.000 |
| 143.2 | B2g | 0.000 | 0.000 | 0.000 | 0.000 | 0.037 | 0.000 |
| 167.9 | Ag | 0.059 | 0.563 | 0.376 | 0.000 | 0.000 | 0.000 |
| 168.0 | B3g | 0.000 | 0.000 | 0.000 | -0.058 | 0.000 | 0.000 |
| 180.1 | B1g | 0.000 | 0.000 | 0.000 | 0.000 | 0.000 | 0.064 |
| 230.5 | B3g | 0.000 | 0.000 | 0.000 | -0.079 | 0.000 | 0.000 |
| 231.4 | Ag | 0.187 | -0.334 | -0.111 | 0.000 | 0.000 | 0.000 |
| 242.5 | Ag | -0.061 | 0.682 | 0.134 | 0.000 | 0.000 | 0.000 |
| 263.4 | B1g | 0.000 | 0.000 | 0.000 | 0.000 | 0.000 | -0.050 |
| 280.5 | B3g | 0.000 | 0.000 | 0.000 | 0.019 | 0.000 | 0.000 |
| 289.9 | B1g | 0.000 | 0.000 | 0.000 | 0.000 | 0.000 | 0.005 |
| 313.9 | Ag | -0.319 | 0.856 | 0.746 | 0.000 | 0.000 | 0.000 |

## The lines of a powder

A powder sees only a tensor's mean a and its anisotropy γ, summed in squares over any partners. The activity, here for each primitive cell, is 45a² + 7γ², and the depolarisation ratio is 3γ²/(45a² + 4γ²), which is 0.75 unless the mode keeps the whole symmetry. For the strongest line, at 57 cm⁻¹ (B1g), a² = 0.0000 and γ² = 0.3308 Å⁴/amu, so 45a² + 7γ² = 2.32. A line's area is the activity times (ν₀ − ν)⁴ (n + 1)/ν, where ν₀ is the laser's 18,797 cm⁻¹ and n is the mode's occupation, here 3.202 at 300 K. As the share of the light that is sent straight back, this line's is 31.2 × 10⁻⁹ per cm and steradian.

| cm⁻¹ | Symmetry | a² | γ² | Activity (Å⁴/amu) | Depolarisation | Area (strongest = 100) | Kinetic energy and motion |
| --- | --- | --- | --- | --- | --- | --- | --- |
| 50.7 | B3g | 0 | 0.112 | 0.781 | 0.75 | 41.7 | Te 57%, Na 19% |
| 56.7 | B1g | 0 | 0.331 | 2.32 | 0.75 | 100.0 | Te 72% |
| 69.5 | B1g | 0 | 0.139 | 0.975 | 0.75 | 28.8 | Te 89% |
| 74.5 | Ag | 0.0226 | 0.0749 | 1.54 | 0.17 | 39.9 | Te 47%, Sr 46% |
| 82.4 | Ag | 0.0183 | 0.0701 | 1.31 | 0.19 | 28.2 | Te 95% |
| 82.9 | B3g | 0 | 0.0663 | 0.464 | 0.75 | 9.9 | Te 79% |
| 88.4 | B1g | 0 | 0.292 | 2.04 | 0.75 | 38.7 | Sr 62%, Te 29% |
| 96.8 | Ag | 0.0247 | 0.396 | 3.88 | 0.44 | 62.3 | Te 47%, Sr 43% |
| 111.8 | B3g | 0 | 0.0813 | 0.569 | 0.75 | 7.1 | Na 69%, Sr 22% |
| 124.5 | B3g | 0 | 0.0816 | 0.571 | 0.75 | 5.9 | Te 42%, Na 35% |
| 131.7 | B3g | 0 | 0.108 | 0.755 | 0.75 | 7.0 | Na 59%, Sr 28% |
| 133.3 | B1g | 0 | 0.0704 | 0.492 | 0.75 | 4.5 | Na 67%, F 19% |
| 136.3 | Ag | 0.0486 | 0.277 | 4.13 | 0.25 | 36.1 | Na 88% |
| 143.2 | B2g | 0 | 0.0041 | 0.0284 | 0.75 | 0.2 | Na 100% |
| 167.9 | Ag | 0.111 | 0.194 | 6.34 | 0.10 | 38.8 | Na 72%, F 21% |
| 168.0 | B3g | 0 | 0.0100 | 0.0699 | 0.75 | 0.4 | Na 59%, F 31% |
| 180.1 | B1g | 0 | 0.0124 | 0.0865 | 0.75 | 0.5 | Na 75%, F 24% |
| 230.5 | B3g | 0 | 0.0185 | 0.130 | 0.75 | 0.5 | F 95%; stretches Na–F |
| 231.4 | Ag | 0.0074 | 0.205 | 1.77 | 0.53 | 6.4 | Na 49%, F 44% |
| 242.5 | Ag | 0.0634 | 0.446 | 5.97 | 0.29 | 20.1 | F 67%, Na 31%; stretches Na–F |
| 263.4 | B1g | 0 | 0.0075 | 0.0522 | 0.75 | 0.2 | F 87% |
| 280.5 | B3g | 0 | 0.0011 | 0.0074 | 0.75 | 0.0 | Na 51%, F 49%; stretches Na–F |
| 289.9 | B1g | 0 | 0.0001 | 0.0005 | 0.75 | 0.0 | F 56%, Na 44%; stretches Na–F |
| 313.9 | Ag | 0.183 | 1.26 | 17.1 | 0.29 | 38.5 | F 52%, Na 47%; stretches Na–F |

The Raman tensors are static ones, which hold for a laser well below the crystal's electronic transitions. On its k-mesh, r²SCAN+rVV10 gives a gap of 3.04 eV and a smallest direct gap of 3.05 eV. The r²SCAN run for the field gives a gap of 3.08 eV on its own mesh. HSE06 gives 3.29 eV, on the mesh of its run in a field. The laser's 2.33 eV is 0.71 eV below the smallest calculated gap, where the approach to resonance can already strengthen some lines more than others.

These gaps are only a guide to where absorption starts, since semilocal functionals tend to make gaps too small, a k-mesh can miss the band edges, and excitons are left out. The modes' frequencies and symmetries don't depend on the laser, but the strengths are those of scattering far from resonance, and a spectrum measured with this laser may have different ones.

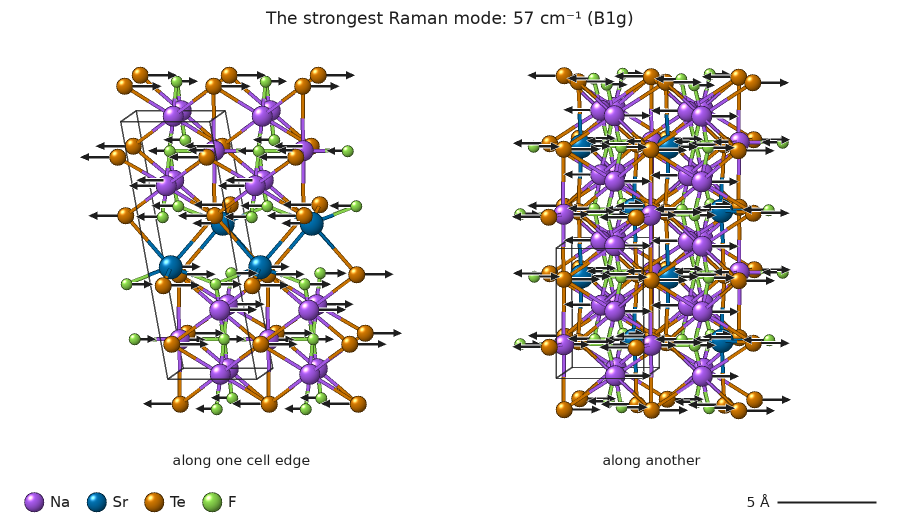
The strongest Raman mode of polymorph F1 of Na4SrTe2F2, at 57 cm⁻¹ (B1g). Its kinetic energy and motion: Te 72%. The arrows give the atoms' displacements, much enlarged and seen along two edges of the cell. Those under 15% of the largest are left out.

With each line a Lorentzian of 6 cm⁻¹, an assumed width, the spectrum's peaks are as follows, in % of the tallest.

| cm⁻¹ | Height |
| --- | --- |
| 56 | 100.0 |
| 70 | 44.4 |
| 74 | 52.1 |
| 83 | 50.7 |
| 88 | 51.3 |
| 97 | 63.1 |
| 112 | 11.1 |
| 125 | 10.7 |
| 136 | 37.7 |
| 168 | 35.7 |
| 232 | 7.6 |
| 242 | 18.5 |
| 314 | 34.4 |

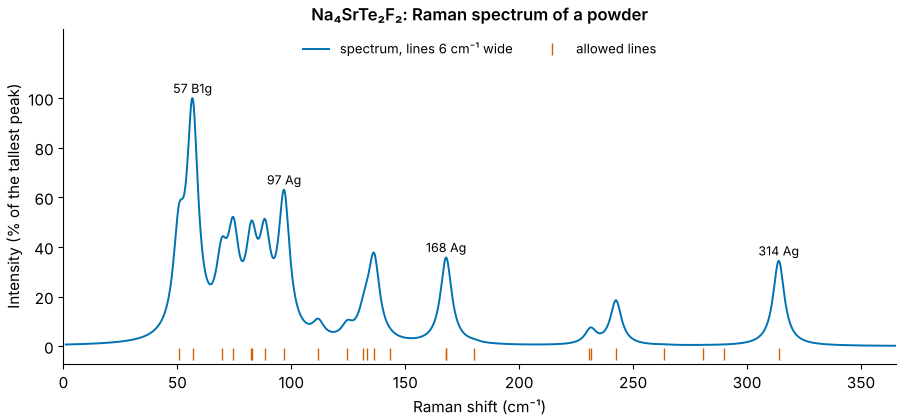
The Stokes Raman spectrum of a powder of polymorph F1 of Na4SrTe2F2, for a laser at 532 nm and 300 K, with resonance left out, with an assumed width of 6 cm⁻¹. The ticks mark every real line that symmetry allows.

## Error bars

The program's bound of 0.55 Å² is 17% of the largest slope, 3.19 Å². An area goes as a slope's square, so the strongest lines' areas are within about 35%, and weak lines' less well.

The error bars are numerical, and rounded up. They leave out the functional's own error, which is usually the larger, and all effects of temperature.

```
Our DFT code, r²SCAN, the Raman tensors by third-order perturbation theory: 18 atoms (Cmcm at rest), 4×3×2 k-points, 500 eV, 5.2 min on one NVIDIA H100 GPU
```

## Limits

The polarisability is the static one. Widths are assumed, and overtones and longitudinal lines are left out.
